# Thermal expansion and heat capacity: K3CrB2O6, polymorph S2

The nominal charges in K3CrB2O6 are K +1, Cr +3, B +3 and O -2.

The phonons here are calculated in the learned interatomic potential that was used for the structure search.

A harmonic crystal doesn't expand. A real one does because its frequencies change with strain, so that straining it can lower the phonons' free energy at the cost of some elastic energy. Two routes are taken. The first expands to first order about the static structure, which gives every direction. The second finds the least of the free energy over several volumes, which also gives the bulk modulus against temperature, but it keeps the static shape of the cell at each volume. Neither includes the change of frequency that the phonons' own amplitudes bring.

## Polymorph S2

The structure (Cc, 24 atoms) was taken from DFT and relaxed again in the learned potential, since phonons need a structure at rest in the forces that are used. Its volume went from 13.384 to 13.350 Å³ per atom, a change of −0.3%, and the furthest that an atom moved within the cell was 0.248 Å. The conventional cell is then a = 6.102, b = 17.191 and c = 6.730 Å, with α = 90.0°, β = 114.8° and γ = 90.0°.

The force constants come from moving each of the 24 atoms of the primitive cell by ±0.02 Å along three axes, in a supercell of 2856 atoms. On a mesh of 10×10×6 wave vectors, which avoids Γ, the frequencies reach 42.56 THz and average 13.61 THz. The lowest is 0.22 THz, so none is imaginary.

The mesh's modes are spread as follows, per atom of the crystal. Each mode is divided among the elements by their shares of its kinetic energy.

| Frequency (THz) | All | B | O | K | Cr |
| --- | --- | --- | --- | --- | --- |
| 0.00 to 1.42 | 0.0187 | 0.0011 | 0.0056 | 0.0095 | 0.0026 |
| 1.42 to 2.84 | 0.2246 | 0.0091 | 0.0654 | 0.1313 | 0.0188 |
| 2.84 to 4.26 | 0.3167 | 0.0098 | 0.0783 | 0.2063 | 0.0223 |
| 4.26 to 5.68 | 0.3531 | 0.0105 | 0.0823 | 0.2397 | 0.0205 |
| 5.68 to 7.09 | 0.2610 | 0.0117 | 0.0990 | 0.1260 | 0.0243 |
| 7.09 to 8.51 | 0.1851 | 0.0114 | 0.1411 | 0.0201 | 0.0126 |
| 8.51 to 9.93 | 0.2118 | 0.0189 | 0.1651 | 0.0109 | 0.0169 |
| 9.93 to 11.35 | 0.1715 | 0.0125 | 0.1438 | 0.0035 | 0.0117 |
| 11.35 to 12.77 | 0.1413 | 0.0133 | 0.0692 | 0.0011 | 0.0576 |
| 12.77 to 14.19 | 0.1081 | 0.0090 | 0.0464 | 0.0008 | 0.0519 |
| 14.19 to 15.61 | 0.0082 | 0.0008 | 0.0033 | 0.0001 | 0.0040 |
| 15.61 to 17.03 | 0.0751 | 0.0032 | 0.0706 | 0.0001 | 0.0012 |
| 17.03 to 18.44 | 0.0915 | 0.0036 | 0.0864 | 0.0001 | 0.0014 |
| 18.44 to 19.86 | 0.0171 | 0.0015 | 0.0153 | 0.0000 | 0.0003 |
| 19.86 to 21.28 | 0.1496 | 0.0113 | 0.1363 | 0.0002 | 0.0018 |
| 21.28 to 22.70 | 0.0583 | 0.0450 | 0.0131 | 0.0000 | 0.0003 |
| 22.70 to 24.12 | 0.1083 | 0.0825 | 0.0254 | 0.0001 | 0.0003 |
| 26.96 to 28.38 | 0.1667 | 0.0012 | 0.1648 | 0.0001 | 0.0005 |
| 34.05 to 35.47 | 0.0689 | 0.0495 | 0.0191 | 0.0000 | 0.0002 |
| 35.47 to 36.89 | 0.0949 | 0.0677 | 0.0267 | 0.0000 | 0.0004 |
| 36.89 to 38.31 | 0.0029 | 0.0021 | 0.0008 | 0.0000 | 0.0000 |
| 38.31 to 39.73 | 0.0839 | 0.0632 | 0.0204 | 0.0000 | 0.0003 |
| 39.73 to 41.14 | 0.0337 | 0.0251 | 0.0086 | 0.0000 | 0.0001 |
| 41.14 to 42.56 | 0.0490 | 0.0361 | 0.0129 | 0.0000 | 0.0000 |

### Heat capacity and entropy

With x = hν/kT, a mode adds k·x²eˣ/(eˣ − 1)² to the heat capacity, k[x/(eˣ − 1) − ln(1 − e⁻ˣ)] to the entropy, and hν/2 + kT ln(1 − e⁻ˣ) to the free energy. These are averaged over the mesh, and given per atom. The mean square frequency is 309.98 THz², which corresponds to a Debye temperature of (h/k)·√(5⟨ν²⟩/3) = 1091 K.

| T (K) | Free energy (meV) | Energy (meV) | Entropy (k) | Cv (k) | Cv (J/(g K)) |
| --- | --- | --- | --- | --- | --- |
| 0 | 84.43 | 84.43 | 0.0000 | 0.0000 | 0.0000 |
| 30 | 84.40 | 84.54 | 0.0553 | 0.1505 | 0.0523 |
| 40 | 84.32 | 84.72 | 0.1151 | 0.2739 | 0.0952 |
| 50 | 84.19 | 85.01 | 0.1905 | 0.4071 | 0.1416 |
| 75 | 83.55 | 86.24 | 0.4173 | 0.7266 | 0.2527 |
| 100 | 82.38 | 88.11 | 0.6646 | 0.9969 | 0.3467 |
| 125 | 80.68 | 90.50 | 0.9117 | 1.2188 | 0.4238 |
| 150 | 78.46 | 93.33 | 1.1506 | 1.4025 | 0.4877 |
| 200 | 72.53 | 100.03 | 1.5956 | 1.6904 | 0.5878 |
| 250 | 64.77 | 107.80 | 1.9973 | 1.9087 | 0.6638 |
| 300 | 55.37 | 116.41 | 2.3611 | 2.0811 | 0.7237 |
| 350 | 44.47 | 125.69 | 2.6927 | 2.2202 | 0.7721 |
| 400 | 32.20 | 135.50 | 2.9969 | 2.3337 | 0.8115 |
| 450 | 18.68 | 145.77 | 3.2773 | 2.4268 | 0.8439 |
| 500 | 3.99 | 156.39 | 3.5371 | 2.5037 | 0.8707 |
| 600 | −28.55 | 178.50 | 4.0045 | 2.6207 | 0.9114 |
| 700 | −64.86 | 201.46 | 4.4151 | 2.7031 | 0.9400 |
| 800 | −104.51 | 225.03 | 4.7801 | 2.7625 | 0.9607 |
| 900 | −147.14 | 249.03 | 5.1081 | 2.8064 | 0.9759 |
| 1000 | −192.46 | 273.36 | 5.4056 | 2.8395 | 0.9875 |

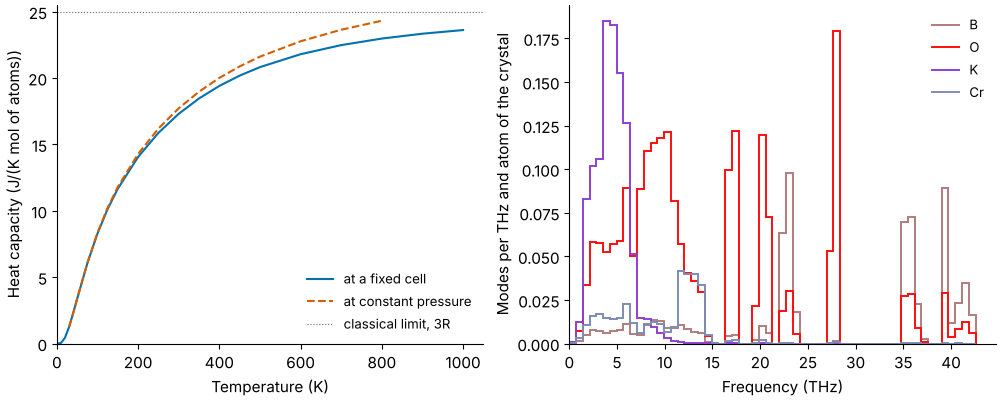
The lattice's heat capacity in S2 (left), and the density of the phonons from which it comes, divided among the elements by their shares of each mode's kinetic energy (right). The curve at constant pressure ends before the strain from warming passes 1.7% in the mean or 3% in one direction.

### Stiffness

The cell was strained by ±0.6% in each of the six Voigt directions, with shears as engineering strains, and its atoms were relaxed each time. x, y and z are the Cartesian axes in which the conventional cell's unit vectors are a = (1.000, 0.000, 0.013), b = (0.000, 1.000, 0.000), c = (−0.431, 0.000, 0.902). Stresses are in GPa, and positive in tension.

| Strain | xx | yy | zz | yz | xz | xy | Energy (meV/atom) | Largest shift (Å) |
| --- | --- | --- | --- | --- | --- | --- | --- | --- |
| +xx | 0.525 | 0.279 | 0.234 | 0.000 | −0.005 | 0.000 | 0.136 | 0.009 |
| −xx | −0.547 | −0.297 | −0.242 | 0.000 | 0.007 | 0.000 | 0.140 | 0.010 |
| +yy | 0.284 | 0.642 | 0.186 | 0.000 | 0.104 | 0.000 | 0.161 | 0.042 |
| −yy | −0.291 | −0.652 | −0.201 | 0.000 | −0.102 | 0.000 | 0.162 | 0.040 |
| +zz | 0.231 | 0.188 | 0.522 | 0.000 | 0.041 | 0.000 | 0.135 | 0.022 |
| −zz | −0.245 | −0.200 | −0.546 | 0.000 | −0.040 | 0.000 | 0.139 | 0.021 |
| +yz | −0.001 | −0.002 | 0.000 | 0.212 | 0.001 | −0.024 | 0.057 | 0.009 |
| −yz | −0.001 | −0.002 | 0.000 | −0.212 | 0.001 | 0.024 | 0.057 | 0.009 |
| +xz | −0.007 | 0.100 | 0.038 | 0.000 | 0.130 | 0.000 | 0.036 | 0.012 |
| −xz | 0.005 | −0.106 | −0.044 | 0.000 | −0.126 | 0.000 | 0.035 | 0.013 |
| +xy | −0.004 | 0.000 | −0.001 | −0.024 | 0.000 | 0.206 | 0.055 | 0.011 |
| −xy | −0.004 | 0.000 | −0.001 | 0.024 | 0.000 | −0.206 | 0.055 | 0.011 |

Each column of the stiffness is the difference between two such stresses over 0.012. So C₁₁ = (0.525 − (−0.547))/0.012 = 89.4 GPa. Making the matrix symmetric and giving it the relaxed structure's symmetry changes no entry by more than 0.1 GPa.

| C (GPa) | xx | yy | zz | yz | xz | xy |
| --- | --- | --- | --- | --- | --- | --- |
| xx | 89.4 | 47.9 | 39.7 | 0.0 | −1.0 | 0.0 |
| yy | 47.9 | 107.8 | 32.3 | 0.0 | 17.2 | 0.0 |
| zz | 39.7 | 32.3 | 89.0 | 0.0 | 6.8 | 0.0 |
| yz | 0.0 | 0.0 | 0.0 | 35.3 | 0.0 | −4.0 |
| xz | −1.0 | 17.2 | 6.8 | 0.0 | 21.3 | 0.0 |
| xy | 0.0 | 0.0 | 0.0 | −4.0 | 0.0 | 34.4 |

Its least eigenvalue is 15.6 GPa, so it resists every strain. Its inverse is the compliance S, and one over the sum of S's upper left nine entries is the static bulk modulus under even pressure, 55.0 GPa.

### Grüneisen parameters

The force constants were calculated again in each of the twelve strained cells. A mode with eigenvector e and angular frequency ω then has γᵢ = −⟨e|∂D/∂εᵢ|e⟩/(2ω²) = −∂ln ω/∂εᵢ, where D is the dynamical matrix, and its volume parameter is the mean of γ along x, y and z. The optical modes at Γ are these. Each tensor is given the relaxed structure's symmetry, since a supercell can have less. Modes within 0.005 THz share their mean. No separate long-range electric term is added to the phonons, so the splitting of longitudinal from transverse optical modes is missing at Γ and rough near it.

| Mode | THz | Mostly | γ xx | γ yy | γ zz | γ volume |
| --- | --- | --- | --- | --- | --- | --- |
| 4 | 1.62 | K 66% | 0.66 | 11.91 | 8.15 | 6.91 |
| 5 | 2.00 | K 65% | 5.61 | 2.76 | −0.09 | 2.76 |
| 6 | 2.45 | K 79% | 5.37 | 5.02 | −0.84 | 3.18 |
| 7 | 2.88 | K 68% | 1.97 | 2.79 | 1.71 | 2.16 |
| 8 | 3.04 | O 57% | 2.50 | 3.51 | 2.07 | 2.69 |
| 9 | 3.09 | K 65% | 2.77 | 0.69 | 3.89 | 2.45 |
| 10 | 3.29 | K 53% | 2.79 | −0.56 | 3.47 | 1.90 |
| 11 | 3.84 | K 84% | 4.25 | 1.10 | 1.23 | 2.19 |
| 12 | 3.99 | K 91% | 3.57 | 2.20 | 1.50 | 2.43 |
| 13 | 4.27 | K 60% | 0.15 | 3.76 | 2.16 | 2.03 |
| 14 | 4.30 | K 73% | 2.15 | 1.18 | 2.89 | 2.07 |
| 15 | 4.43 | K 85% | 1.02 | 1.98 | 0.83 | 1.28 |
| 16 | 4.62 | K 54% | 2.50 | 1.09 | 1.69 | 1.76 |
| 17 | 4.71 | K 71% | 1.38 | 1.30 | 0.95 | 1.21 |
| 18 | 4.77 | K 90% | 2.19 | 1.95 | 0.45 | 1.53 |
| 19 | 5.15 | K 74% | 1.38 | 0.63 | 1.23 | 1.08 |
| 20 | 5.39 | K 70% | 2.54 | 0.93 | 0.95 | 1.47 |
| 21 | 5.49 | K 61% | 1.23 | 2.63 | 1.01 | 1.63 |
| 22 | 5.58 | K 70% | 1.79 | 2.48 | 2.79 | 2.36 |
| 23 | 5.76 | K 47% | 1.36 | 2.62 | 0.43 | 1.47 |
| 24 | 6.03 | K 63% | 1.48 | −0.70 | 3.28 | 1.35 |
| 25 | 6.21 | K 61% | 2.37 | 1.37 | 1.22 | 1.65 |
| 26 | 6.25 | K 42% | 1.85 | 1.27 | 0.74 | 1.29 |
| 27 | 6.42 | O 57% | 1.32 | 2.65 | 1.98 | 1.99 |
| 28 | 6.75 | K 42% | 1.20 | 0.89 | 2.46 | 1.52 |
| 29 | 7.45 | O 73% | 1.08 | 0.47 | 1.35 | 0.97 |
| 30 | 7.63 | O 88% | 1.16 | −0.31 | 1.78 | 0.87 |
| 31 | 7.77 | O 79% | 0.66 | 0.47 | 1.14 | 0.76 |
| 32 | 8.15 | O 78% | 0.69 | 1.17 | 1.63 | 1.16 |
| 33 | 8.49 | O 78% | 1.27 | 1.49 | 0.85 | 1.20 |
| 34 | 8.52 | O 68% | 0.88 | 0.10 | 1.83 | 0.93 |
| 35 | 8.78 | O 83% | 1.07 | 1.48 | 1.16 | 1.23 |
| 36 | 9.47 | O 82% | 0.90 | 1.24 | 1.51 | 1.22 |
| 37 | 9.51 | O 59% | 1.01 | 2.70 | 1.20 | 1.63 |
| 38 | 9.82 | O 85% | 0.36 | 0.15 | 1.27 | 0.60 |
| 39 | 10.29 | O 83% | 1.00 | 1.61 | 0.65 | 1.08 |
| 40 | 10.47 | O 96% | 0.73 | 0.68 | 1.12 | 0.84 |
| 41 | 10.75 | O 78% | 0.88 | 1.77 | 0.80 | 1.15 |
| 42 | 11.31 | O 61% | 0.92 | 0.56 | 0.78 | 0.75 |
| 43 | 11.78 | O 59% | 0.65 | 1.81 | 1.10 | 1.19 |
| 44 | 12.09 | O 49% | 0.69 | 1.40 | 0.62 | 0.90 |
| 45 | 12.48 | O 47% | 0.91 | 1.17 | 0.92 | 1.00 |
| 46 | 12.82 | O 60% | 0.60 | 0.54 | 0.66 | 0.60 |
| 47 | 13.10 | Cr 57% | 0.39 | 0.73 | 0.47 | 0.53 |
| 48 | 13.22 | Cr 56% | 0.79 | 1.27 | 0.78 | 0.95 |
| 49 | 16.86 | O 93% | 0.26 | 0.43 | 0.22 | 0.30 |
| 50 | 16.97 | O 94% | 0.27 | 0.41 | 0.21 | 0.30 |
| 51 | 16.99 | O 94% | 0.27 | 0.49 | 0.23 | 0.33 |
| 52 | 17.06 | O 95% | 0.32 | 0.46 | 0.19 | 0.32 |
| 53 | 19.85 | O 91% | 0.36 | 0.28 | 0.26 | 0.30 |
| 54 | 20.25 | O 87% | 0.42 | 0.18 | 0.33 | 0.31 |
| 55 | 20.39 | O 94% | 0.40 | 0.31 | 0.27 | 0.33 |
| 56 | 21.00 | O 90% | 0.38 | 0.27 | 0.22 | 0.29 |
| 57 | 22.09 | B 79% | 0.10 | 0.20 | −0.05 | 0.08 |
| 58 | 22.53 | B 76% | 0.04 | 0.07 | 0.02 | 0.05 |
| 59 | 23.10 | B 77% | 0.11 | 0.04 | 0.07 | 0.07 |
| 60 | 23.46 | B 77% | 0.07 | −0.06 | 0.17 | 0.06 |
| 61 | 27.59 | O 99% | 0.35 | 0.35 | 0.20 | 0.30 |
| 62 | 27.70 | O 99% | 0.33 | 0.30 | 0.20 | 0.28 |
| 63 | 27.80 | O 99% | 0.32 | 0.27 | 0.20 | 0.26 |
| 64 | 27.83 | O 99% | 0.32 | 0.29 | 0.23 | 0.28 |
| 65 | 35.01 | B 72% | 0.43 | 0.48 | 0.28 | 0.40 |
| 66 | 35.16 | B 72% | 0.40 | 0.48 | 0.28 | 0.39 |
| 67 | 35.53 | B 71% | 0.37 | 0.19 | 0.30 | 0.29 |
| 68 | 35.68 | B 73% | 0.33 | 0.20 | 0.37 | 0.30 |
| 69 | 39.29 | B 74% | 0.21 | 0.53 | 0.21 | 0.32 |
| 70 | 39.39 | B 75% | 0.24 | 0.44 | 0.18 | 0.28 |
| 71 | 39.44 | B 76% | 0.25 | 0.46 | 0.19 | 0.30 |
| 72 | 42.53 | B 73% | 0.24 | 0.25 | 0.16 | 0.22 |

Over the whole mesh, with the branches numbered by frequency at each wave vector:

| Branch | Range (THz) | Mean γ | Its standard deviation | Heat capacity at 300 K (k) | Mostly |
| --- | --- | --- | --- | --- | --- |
| 1 | 0.22 to 1.91 | 2.74 | 1.01 | 0.995 | K 61% |
| 2 | 0.36 to 2.07 | 2.45 | 0.88 | 0.994 | K 61% |
| 3 | 0.64 to 2.53 | 2.44 | 0.69 | 0.991 | K 57% |
| 4 | 1.67 to 2.56 | 2.45 | 0.84 | 0.989 | K 61% |
| 5 | 1.88 to 2.87 | 2.36 | 0.68 | 0.986 | K 53% |
| 6 | 2.43 to 3.03 | 2.22 | 0.51 | 0.984 | K 53% |
| 7 | 2.64 to 3.41 | 1.81 | 0.48 | 0.981 | K 52% |
| 8 | 2.86 to 3.47 | 1.89 | 0.46 | 0.978 | K 56% |
| 9 | 3.12 to 3.78 | 1.90 | 0.35 | 0.975 | K 62% |
| 10 | 3.34 to 3.82 | 1.96 | 0.25 | 0.973 | K 67% |
| 11 | 3.60 to 4.09 | 1.92 | 0.32 | 0.970 | K 69% |
| 12 | 3.83 to 4.13 | 1.91 | 0.27 | 0.967 | K 74% |
| 13 | 3.95 to 4.50 | 1.80 | 0.25 | 0.964 | K 74% |
| 14 | 4.15 to 4.57 | 1.79 | 0.22 | 0.962 | K 75% |
| 15 | 4.22 to 4.67 | 1.66 | 0.21 | 0.960 | K 72% |
| 16 | 4.36 to 4.74 | 1.65 | 0.20 | 0.956 | K 70% |
| 17 | 4.56 to 4.92 | 1.62 | 0.21 | 0.954 | K 70% |
| 18 | 4.74 to 5.07 | 1.61 | 0.23 | 0.951 | K 66% |
| 19 | 4.90 to 5.29 | 1.52 | 0.26 | 0.947 | K 63% |
| 20 | 5.08 to 5.42 | 1.58 | 0.22 | 0.943 | K 61% |
| 21 | 5.30 to 5.68 | 1.54 | 0.20 | 0.938 | K 70% |
| 22 | 5.46 to 5.72 | 1.60 | 0.15 | 0.935 | K 71% |
| 23 | 5.54 to 5.94 | 1.64 | 0.16 | 0.932 | K 55% |
| 24 | 5.59 to 6.17 | 1.61 | 0.14 | 0.928 | K 50% |
| 25 | 5.93 to 6.23 | 1.55 | 0.15 | 0.924 | K 47% |
| 26 | 5.96 to 6.47 | 1.50 | 0.23 | 0.920 | K 46% |
| 27 | 6.25 to 6.77 | 1.57 | 0.16 | 0.916 | K 45% |
| 28 | 6.38 to 6.84 | 1.57 | 0.16 | 0.912 | K 47% |
| 29 | 6.98 to 7.46 | 1.06 | 0.13 | 0.896 | O 72% |
| 30 | 7.34 to 7.60 | 0.97 | 0.18 | 0.889 | O 81% |
| 31 | 7.76 to 7.97 | 1.00 | 0.11 | 0.878 | O 74% |
| 32 | 7.85 to 8.14 | 1.06 | 0.13 | 0.874 | O 76% |
| 33 | 8.37 to 8.67 | 1.25 | 0.09 | 0.859 | O 77% |
| 34 | 8.52 to 8.92 | 1.16 | 0.12 | 0.851 | O 75% |
| 35 | 8.80 to 9.14 | 0.91 | 0.12 | 0.844 | O 78% |
| 36 | 9.10 to 9.52 | 0.98 | 0.23 | 0.834 | O 75% |
| 37 | 9.45 to 9.88 | 1.10 | 0.15 | 0.824 | O 78% |
| 38 | 9.55 to 10.08 | 0.94 | 0.12 | 0.816 | O 88% |
| 39 | 10.21 to 10.39 | 1.03 | 0.04 | 0.801 | O 85% |
| 40 | 10.38 to 10.60 | 1.04 | 0.08 | 0.796 | O 87% |
| 41 | 10.60 to 11.16 | 1.11 | 0.09 | 0.786 | O 84% |
| 42 | 10.72 to 11.69 | 1.13 | 0.09 | 0.771 | O 75% |
| 43 | 11.51 to 11.94 | 0.80 | 0.09 | 0.750 | O 51% |
| 44 | 11.80 to 12.18 | 0.83 | 0.04 | 0.742 | O 48% |
| 45 | 12.37 to 13.16 | 0.81 | 0.06 | 0.719 | Cr 46% |
| 46 | 12.51 to 13.23 | 0.84 | 0.08 | 0.713 | O 46% |
| 47 | 13.07 to 14.65 | 0.70 | 0.08 | 0.686 | Cr 49% |
| 48 | 13.27 to 15.12 | 0.70 | 0.06 | 0.675 | Cr 48% |
| 49 | 16.87 to 17.02 | 0.30 | 0.01 | 0.561 | O 94% |
| 50 | 16.92 to 17.10 | 0.32 | 0.01 | 0.558 | O 94% |
| 51 | 16.99 to 17.11 | 0.33 | 0.01 | 0.557 | O 94% |
| 52 | 17.00 to 17.14 | 0.34 | 0.01 | 0.555 | O 95% |
| 53 | 19.77 to 20.07 | 0.30 | 0.01 | 0.458 | O 90% |
| 54 | 19.89 to 20.24 | 0.32 | 0.01 | 0.452 | O 90% |
| 55 | 20.39 to 20.71 | 0.31 | 0.01 | 0.436 | O 92% |
| 56 | 20.60 to 20.99 | 0.31 | 0.02 | 0.428 | O 92% |
| 57 | 22.09 to 22.71 | 0.07 | 0.01 | 0.379 | B 77% |
| 58 | 22.53 to 23.05 | 0.05 | 0.02 | 0.367 | B 76% |
| 59 | 22.78 to 23.16 | 0.07 | 0.01 | 0.359 | B 76% |
| 60 | 23.14 to 23.52 | 0.06 | 0.01 | 0.349 | B 76% |
| 61 | 27.59 to 27.69 | 0.30 | 0.00 | 0.241 | O 99% |
| 62 | 27.68 to 27.77 | 0.29 | 0.01 | 0.239 | O 99% |
| 63 | 27.76 to 27.80 | 0.27 | 0.01 | 0.238 | O 99% |
| 64 | 27.78 to 27.86 | 0.27 | 0.01 | 0.237 | O 99% |
| 65 | 35.01 to 35.24 | 0.40 | 0.02 | 0.116 | B 72% |
| 66 | 35.16 to 35.82 | 0.33 | 0.04 | 0.112 | B 72% |
| 67 | 35.43 to 36.16 | 0.32 | 0.03 | 0.109 | B 71% |
| 68 | 35.66 to 37.03 | 0.29 | 0.01 | 0.102 | B 71% |
| 69 | 39.22 to 39.50 | 0.31 | 0.01 | 0.073 | B 75% |
| 70 | 39.37 to 39.54 | 0.31 | 0.02 | 0.072 | B 75% |
| 71 | 39.52 to 42.22 | 0.27 | 0.02 | 0.063 | B 74% |
| 72 | 41.13 to 42.56 | 0.24 | 0.01 | 0.056 | B 74% |

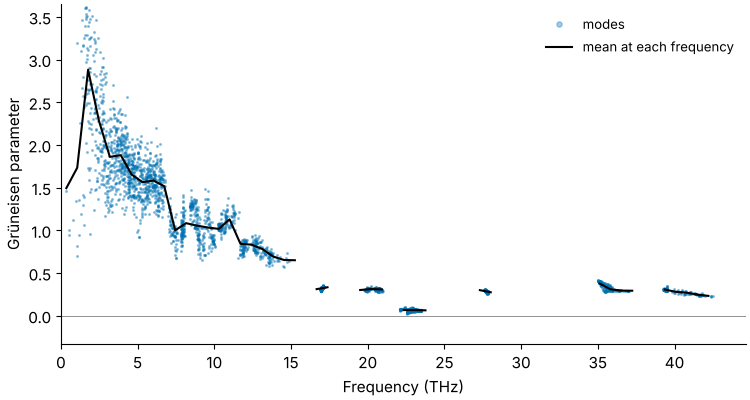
The volume Grüneisen parameters of 2,500 modes of S2 picked at random from the mesh, of which 10 lie outside the plot. A positive one softens as the crystal swells. Modes with a negative one hold 0.0% of the heat capacity at 300 K.

### Expansion to first order

Warming at a fixed cell builds up a thermal pressure, positive in compression, whose slope with temperature is Σ c·γᵢ/V over the modes, where c is a mode's heat capacity. Letting the cell yield turns that into α = S·Σ c·γ/V. At 300 K, Cv = 2.0811 k per atom and V = 13.350 Å³ per atom, so Cv/V = 2.1522 MPa/K.

| Direction | γ, weighted by heat capacity | Thermal pressure's slope (MPa/K) | α (10⁻⁶/K) |
| --- | --- | --- | --- |
| xx | 1.405 | 3.023 | 12.61 |
| yy | 1.367 | 2.941 | 21.86 |
| zz | 1.279 | 2.753 | 20.39 |
| yz | 0.000 | 0.000 | 0.00 |
| xz | −0.160 | −0.345 | −39.61 |
| xy | 0.000 | 0.000 | 0.00 |

The first three add up to a volume coefficient of 54.9×10⁻⁶/K, and the shears are engineering strains. The tensor's principal values are −3.7, 21.9, 36.7×10⁻⁶/K. Zero-point motion alone swells the static cell by 1.05% in volume. The heat capacity at constant pressure adds T·V·α·C·α, which is 0.0500 k per atom at 300 K.

| T (K) | γ = αBV/Cv | α along a (10⁻⁶/K) | along b | along c | α volume | Volume over the static one (%) | Cp (J/(K mol of atoms)) |
| --- | --- | --- | --- | --- | --- | --- | --- |
| 30 | 2.616 | 1.17 | 4.35 | 6.14 | 7.40 | 1.059 | 1.252 |
| 40 | 2.417 | 2.27 | 6.70 | 9.81 | 12.44 | 1.069 | 2.281 |
| 50 | 2.265 | 3.52 | 8.66 | 13.08 | 17.33 | 1.084 | 3.393 |
| 75 | 2.021 | 6.27 | 12.21 | 19.46 | 27.60 | 1.141 | 6.071 |
| 100 | 1.872 | 8.08 | 14.69 | 23.91 | 35.08 | 1.220 | 8.349 |
| 125 | 1.767 | 9.23 | 16.56 | 27.02 | 40.49 | 1.315 | 10.232 |
| 150 | 1.686 | 10.00 | 17.97 | 29.22 | 44.44 | 1.421 | 11.801 |
| 200 | 1.562 | 10.99 | 19.90 | 31.94 | 49.64 | 1.657 | 14.284 |
| 250 | 1.471 | 11.63 | 21.09 | 33.45 | 52.79 | 1.914 | 16.192 |
| 300 | 1.403 | 12.10 | 21.86 | 34.36 | 54.86 | 2.183 | 17.718 |
| 350 | 1.350 | 12.46 | 22.40 | 34.94 | 56.32 | 2.462 | 18.969 |
| 400 | 1.308 | 12.75 | 22.80 | 35.34 | 57.39 | 2.746 | 20.006 |
| 450 | 1.276 | 12.98 | 23.10 | 35.62 | 58.20 | 3.035 | 20.874 |
| 500 | 1.250 | 13.16 | 23.33 | 35.83 | 58.84 | 3.328 | 21.606 |
| 600 | 1.213 | 13.44 | 23.67 | 36.10 | 59.75 | 3.921 | 22.765 |
| 700 | 1.188 | 13.64 | 23.90 | 36.27 | 60.35 | 4.522 | 23.634 |
| 800 | 1.170 | 13.77 | 24.05 | 36.39 | 60.78 | 5.127 | 24.311 |

Under 30 K the mesh is too coarse for the few modes that count. By 900 K the strain from warming has passed 1.7% in the mean or 3% in one direction, and a theory of first order gives no value.

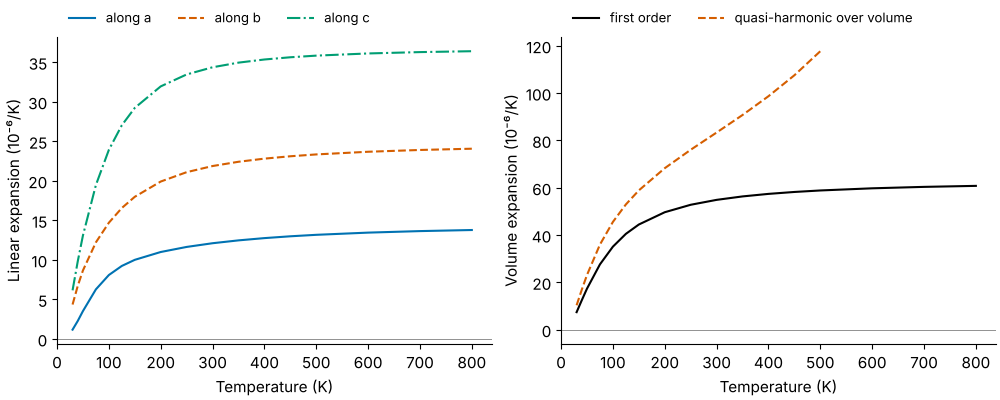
The coefficients of thermal expansion of S2, along the conventional cell's axes to first order (left) and of its volume (right). The first-order curves end before the strain from warming passes 1.7% in the mean or 3% in one direction. The quasi-harmonic curve ends where its least free energy leaves the volumes in the fit, or at 1,000 K.

### The quasi-harmonic approximation over volume

At each of these volumes the cell's shape and the atoms were relaxed in the static potential, and the phonons were calculated again. Energies are in meV per atom, the static one being measured from the static minimum.

| Change (%) | Volume (Å³/atom) | Static energy | Static pressure (GPa) | Lowest mode (THz) | Mean (THz) | Phonons' free energy at 0 K | 300 K | 600 K | 900 K | In the fit |
| --- | --- | --- | --- | --- | --- | --- | --- | --- | --- | --- |
| −3.5 | 12.883 | 3.09 | 2.225 | 0.26 | 13.903 | 86.25 | 58.96 | −22.16 | −137.81 | yes |
| −2.0 | 13.083 | 0.97 | 1.196 | 0.25 | 13.773 | 85.44 | 57.40 | −24.91 | −141.83 | yes |
| −1.0 | 13.216 | 0.24 | 0.573 | 0.24 | 13.690 | 84.93 | 56.39 | −26.72 | −144.46 | yes |
| 0.0 | 13.350 | 0.00 | 0.000 | 0.22 | 13.610 | 84.43 | 55.37 | −28.55 | −147.14 | yes |
| 1.0 | 13.483 | 0.22 | −0.527 | 0.22 | 13.535 | 83.96 | 54.39 | −30.31 | −149.71 | yes |
| 2.0 | 13.617 | 0.86 | −1.005 | 0.18 | 13.456 | 83.48 | 53.26 | −32.38 | −152.76 | yes |
| 3.5 | 13.817 | 2.52 | −1.669 | 0.24 | 13.338 | 82.74 | 51.45 | −35.74 | −157.72 | yes |
| 5.0 | 14.017 | 5.08 | −2.430 | 0.28 | 13.215 | 81.98 | 49.76 | −38.79 | −162.19 | yes |
| 7.0 | 14.284 | 9.92 | −3.361 | 0.27 | 13.069 | 81.08 | 47.86 | −42.19 | −167.15 | no |
| 9.5 | 14.618 | 17.99 | −4.368 | 0.27 | 12.901 | 80.03 | 45.57 | −46.28 | −173.14 | no |

Modes that are imaginary or under 0.1 THz are left out of the sums, and take their entropy with them. So the fit uses the longest run of volumes round the static one in which a real lowest mode keeps a third of its frequency, the share that is left out changes by under 0.05%, the cell relaxed, and the results lie on smooth curves.

The static energy is fitted by a third-order Birch–Murnaghan curve, which gives the calculated pressures within 0.12 GPa, and the phonons' free energy by a parabola, which misses it at 300 K by at most 0.076 meV per atom. Their sum F is least at the equilibrium volume. There B = V·∂²F/∂V², α = (∂s/∂V)/B with s the entropy, and Cp = Cv + T·V·B·α².

| T (K) | Volume (Å³/atom) | B (GPa) | α volume (10⁻⁶/K) | The same to first order | Cp (J/(K mol of atoms)) |
| --- | --- | --- | --- | --- | --- |
| 0 | 13.5034 | 52.0 | 0.0 | 0.0 | 0.000 |
| 50 | 13.5091 | 51.6 | 23.1 | 17.3 | 3.533 |
| 75 | 13.5193 | 51.0 | 36.0 | 27.6 | 6.239 |
| 100 | 13.5329 | 50.4 | 45.5 | 35.1 | 8.534 |
| 125 | 13.5497 | 49.6 | 52.9 | 40.5 | 10.432 |
| 150 | 13.5687 | 48.8 | 58.9 | 44.4 | 12.019 |
| 200 | 13.6121 | 47.1 | 68.2 | 49.6 | 14.553 |
| 250 | 13.6614 | 45.3 | 76.0 | 52.8 | 16.538 |
| 300 | 13.7159 | 43.3 | 83.3 | 54.9 | 18.173 |
| 350 | 13.7758 | 41.4 | 90.7 | 56.3 | 19.568 |
| 400 | 13.8410 | 39.3 | 98.7 | 57.4 | 20.795 |
| 450 | 13.9125 | 37.1 | 107.5 | 58.2 | 21.911 |
| 500 | 13.9908 | 34.9 | 117.7 | 58.8 | 22.964 |

By 600 K the least free energy has left the volumes in the fit, and no value is given.

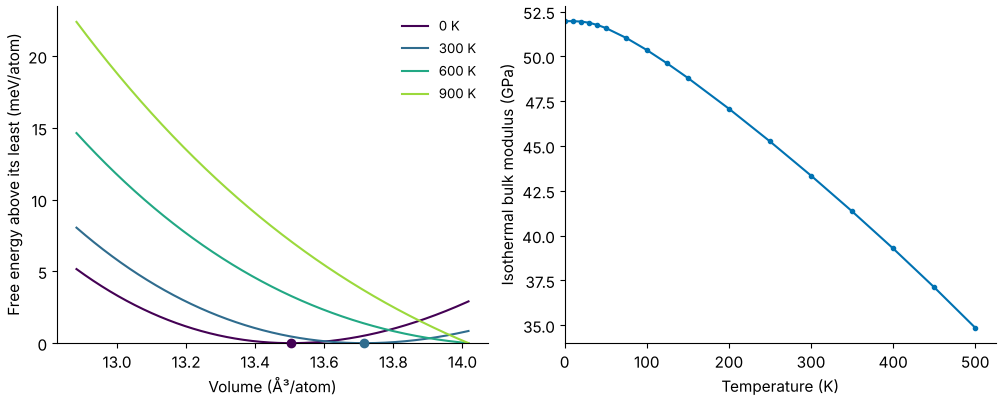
The fitted quasi-harmonic free energy of S2 against volume, each curve measured from its own lowest value, with a dot on each minimum that lies inside the range (left). The bulk modulus is the curvature at the minimum (right).

### Error bars

The first-order calculation was repeated with a supercell of 1272 atoms, a mesh of 8×6×4 and strains of ±1.0%. Its lowest mode is 0.54 THz. At 300 K the two runs give the following.

| Run | α along a (10⁻⁶/K) | along b | along c | α volume | γ = αBV/Cv | Static B (GPa) | Cp (J/(K mol of atoms)) | Entropy (J/(K mol of atoms)) |
| --- | --- | --- | --- | --- | --- | --- | --- | --- |
| Main | 12.10 | 21.86 | 34.36 | 54.86 | 1.40 | 55.02 | 17.72 | 19.63 |
| Repeated | 11.18 | 23.60 | 34.47 | 55.54 | 1.42 | 55.06 | 17.73 | 19.63 |

The fit over volume was repeated without an outer volume.

| Fit | B (GPa) | α volume (10⁻⁶/K) |
| --- | --- | --- |
| All volumes | 43.35 | 83.32 |
| Without the smallest | 42.88 | 84.75 |
| Without the largest | 39.67 | 94.46 |

The potential was tested against r²SCAN+rVV10 (with parallel spins, and U = 2.20 eV on Cr, from the calculation of U) in a cell of 24 atoms of S2, at rest and with every atom moved at random by about 0.06 Å along each axis, one way and then the opposite way. The part of the forces that changes sign is harmonic, and the part that keeps its sign is anharmonic.

| Part | DFT's rms force (eV/Å) | The potential's over DFT's, by least squares | Rms miss |
| --- | --- | --- | --- |
| Harmonic | 1.2567 | 1.02 | 4% |
| Anharmonic | 0.3649 | 1.03 | 4% |

Scaling each set of constants to match DFT gives a further row. The expansion goes as the cubic constants over the square of the harmonic ones, γ as their plain ratio, B as the harmonic ones, and the entropy as −1.5R times their logarithm.

| Value | Source | Arithmetic | Change |
| --- | --- | --- | --- |
| Volume expansion, first order (10⁻⁶/K) | supercell, mesh and strain | 55.54 − 54.86 | 0.68 |
| Volume expansion, first order (10⁻⁶/K) | the two theories | 83.32 − 54.86 | 28.46 |
| Volume expansion, first order (10⁻⁶/K) | the potential against DFT | 54.86 × (1.02²/1.03 − 1) | 0.55 |
| Volume expansion, quasi-harmonic over volume (10⁻⁶/K) | the two theories | 54.86 − 83.32 | −28.46 |
| Volume expansion, quasi-harmonic over volume (10⁻⁶/K) | the fit's range | 94.46 − 83.32 | 11.14 |
| Volume expansion, quasi-harmonic over volume (10⁻⁶/K) | the potential against DFT | 83.32 × (1.02²/1.03 − 1) | 0.84 |
| Grüneisen parameter, αBV/Cv | supercell, mesh and strain | 1.42 − 1.40 | 0.02 |
| Grüneisen parameter, αBV/Cv | the two theories | 28.46 × 0.0256, which is BV/Cv in 10⁶ K | 0.73 |
| Grüneisen parameter, αBV/Cv | the potential against DFT | 1.40 × (1.02/1.03 − 1) | −0.01 |
| Cp (J/(K mol of atoms)) | supercell, mesh and strain | 17.73 − 17.72 | 0.01 |
| Cp (J/(K mol of atoms)) | the expansion's bar | 2 × 28.47/62.23 × 0.42, which is Cp − Cv; 62.23 is the sum of the principal expansions without their signs | 0.38 |
| Vibrational entropy (J/(K mol of atoms)) | supercell, mesh and strain | 19.63 − 19.63 | 0.00 |
| Vibrational entropy (J/(K mol of atoms)) | the potential against DFT | 1.5R × ln 1.02 | 0.25 |
| Static bulk modulus (GPa) | supercell, mesh and strain | 55.06 − 55.02 | 0.04 |
| Static bulk modulus (GPa) | the potential against DFT | 55.02 × (1/1.02 − 1) | −1.08 |
| Bulk modulus, quasi-harmonic over volume (GPa) | the fit's range | 39.67 − 43.35 | −3.68 |
| Bulk modulus, quasi-harmonic over volume (GPa) | the potential against DFT | 43.35 × (1/1.02 − 1) | −0.85 |

A value's bar is the root of the sum of the squares of its changes, and at least one in the last place that is printed.

## The polymorph's values

| At 300 K | Value | Error bar | The bar covers |
| --- | --- | --- | --- |
| Volume expansion, first order (10⁻⁶/K) | 54.9 | ±28.5 | supercell, mesh and strain; the two theories; the potential against DFT |
| Volume expansion, quasi-harmonic over volume (10⁻⁶/K) | 83.3 | ±30.6 | the two theories; the fit's range; the potential against DFT |
| Grüneisen parameter, αBV/Cv | 1.40 | ±0.73 | supercell, mesh and strain; the two theories; the potential against DFT |
| Cp (J/(K mol of atoms)) | 17.72 | ±0.38 | supercell, mesh and strain; the expansion's bar |
| Vibrational entropy (J/(K mol of atoms)) | 19.63 | ±0.25 | supercell, mesh and strain; the potential against DFT |
| Static bulk modulus (GPa) | 55.0 | ±1.1 | supercell, mesh and strain; the potential against DFT |
| Bulk modulus, quasi-harmonic over volume (GPa) | 43.3 | ±3.8 | the fit's range; the potential against DFT |
| Cp (J/(g K)) | 0.741 | ±0.016 | supercell, mesh and strain; the expansion's bar |
| Debye temperature of the hot limit, from the mean square frequency (K) | 1091 | not calculated | nothing |

The linear expansion of S2 at 300 K, to first order and in 10⁻⁶/K, is:

| Run | Along a | Along b | Along c | Least principal value | Middle | Greatest |
| --- | --- | --- | --- | --- | --- | --- |
| Main | 12.1 | 21.9 | 34.4 | −3.7 | 21.9 | 36.7 |
| Repeated with other settings | 11.2 | 23.6 | 34.5 | −4.8 | 23.6 | 36.7 |

As a test, six supercells were drawn from the harmonic phonons' own distribution of displacements, with zero-point motion. This is the rms force that the harmonic constants miss in them, as a share of the whole, at the first of 100, 300 and 600 K where it passes 40%. The test's supercell is smaller than the phonons', and has harmonic constants of its own. A large share need not shift an element's mean frequency much.

| T (K) | All atoms of S2 | B | O | K | Cr |
| --- | --- | --- | --- | --- | --- |
| 600 | 30% | 25% | 32% | 44% | 29% |

No bar covers anharmonicity beyond the quasi-harmonic level or the functional's error. The test against DFT enters only as overall ratios of the forces in a fixed cell, and strains nothing, so the potential's error can be far over these bars, most of all in the bulk modulus. The potential has no spins, so magnetic order, its heat capacity and its coupling to the lattice are left out. For K in S2 44% of the rms force isn't harmonic at 600 K, so that element's motion is rough from there. No separate long-range electric term is added to the phonons, so the splitting of longitudinal from transverse optical modes is missing at Γ and rough near it. Values above room temperature assume that the phase survives.
